# Field gradients at the nuclei: Sr3Y13Al4, polymorph F1

Sr3Y13Al4 is treated as an alloy, with no charges.

A nucleus with a spin above 1/2 isn't spherical, so its energy depends on its direction in the gradient of the electric field at its site. That gradient is a traceless tensor, zero at a cubic site, and comes mostly from the atom's own p and d electrons close to the nucleus. It is therefore a sensitive mark of how a site is bonded. Its principal values are ordered so that |Vxx| ≤ |Vyy| ≤ |Vzz|, and it is described by Vzz and the asymmetry η = |Vxx − Vyy|/|Vzz|. The sign of Vzz means little where η is near 1.

VASP finds the tensor from the all-electron density that the PAW method rebuilds inside each atom. The structures are held as they were relaxed in r²SCAN+rVV10, and the dispersion term, which hardly touches the density, is left out here. Each run is made in r²SCAN and again in LAK, a meta-GGA of another design, and the difference is the error bar. Each functional has its own zero of total energy, so the two energies can't be compared. The bar shows how far a value hangs on the functional, and leaves out the error of the structure, vibrations and spin–orbit coupling. Like atoms' values are averaged. A gradient under 0.005×10²¹ V/m² is within the numerical noise, and gets no η or coupling.

The coupling C_Q = eQVzz/h sets the levels of H = h C_Q [3Iz² − I(I + 1) + η(Ix² − Iy²)]/(4I(2I − 1)), whose transitions in no magnetic field are the lines of quadrupole resonance. Nuclear constants, which are inputs: ²⁷Al, spin 5/2, Q = 146.6 mb; ⁸⁷Sr, spin 9/2, Q = 305 mb. The usual NMR nuclei of Y have no quadrupole moment, so their gradients split no NMR line.

Ordering of polymorph F1: F1-1, C2/m, 20 atoms, standing for orderings with 95% of the polymorph's weight at 300 K. Taken as metals: Sr3Y13Al4, Y2Al, Y, Sr.

For reference, Y2Al, Y and Sr are relaxed in the same way and put through the same calculation. They made up the lowest mixture of competing phases at 0 K in the learned potential of the structure search. DFT may favour another mixture, so a sample that split could hold other phases, with other spectra.

## Sr3Y13Al4, polymorph F1, ordering F1-1

Within 0.02 Å its space group is C2/m, and its cell of 20 atoms has these vectors in Å, which fix x, y and z: a₁ = (0.0000, -3.8238, 0.0000); a₂ = (-6.2639, 1.9119, 0.0096); a₃ = (2.7547, 0.0000, -26.5143). Each atom's number in VASP's tables for this cell (a supercell has its own), its site and its fractional coordinates are:

```
  1 Al1   0.89117 0.78234 0.41111
  2 Al1   0.10883 0.21765 0.58889
  3 Al2   0.32567 0.65135 0.76575
  4 Al2   0.67432 0.34865 0.23425
  5 Sr1   0.22145 0.44290 0.92519
  6 Sr2   0.50000 0.00000 0.00000
  7 Sr1   0.77855 0.55710 0.07481
  8 Y1    0.55874 0.11748 0.37227
  9 Y2    0.50000 0.00000 0.50000
 10 Y3    0.22338 0.44676 0.44912
 11 Y3    0.77662 0.55324 0.55087
 12 Y4    0.71766 0.43532 0.67797
 13 Y1    0.44126 0.88251 0.62773
 14 Y5    0.99731 0.99462 0.72987
 15 Y6    0.93482 0.86965 0.85230
 16 Y7    0.65957 0.31915 0.80677
 17 Y6    0.06517 0.13035 0.14770
 18 Y7    0.34042 0.68085 0.19323
 19 Y5    0.00269 0.00538 0.27013
 20 Y4    0.28234 0.56468 0.32203
```

| Site | Atoms in the cell | Neighbours (within 1.2 times either atom's nearest, as they are or scaled by covalent radii, with no atom but hydrogen between; a cation among anions lists only those) |
| --- | --- | --- |
| Al1 | 2 | 8 Y at 3.09–3.24 Å |
| Al2 | 2 | 8 Y at 3.10–3.21 Å |
| Sr1 | 2 | 5 Y at 3.70–3.96 Å; 5 Sr at 3.82–4.06 Å; 2 Sr at 4.41 Å |
| Sr2 | 1 | 8 Sr at 3.82–4.06 Å; 4 Y at 4.38 Å |
| Y1 | 2 | 2 Al at 3.10 Å; 10 Y at 3.34–3.82 Å |
| Y2 | 1 | 4 Al at 3.23 Å; 10 Y at 3.56–3.82 Å |
| Y3 | 2 | 2 Al at 3.09 Å; 10 Y at 3.33–3.82 Å |
| Y4 | 2 | 4 Al at 3.21–3.24 Å; 10 Y at 3.54–3.82 Å |
| Y5 | 2 | 2 Al at 3.10 Å; 10 Y at 3.33–3.82 Å |
| Y6 | 2 | 2 Al at 3.19 Å; 6 Y at 3.44–3.82 Å; 3 Sr at 3.90–3.96 Å; 2 Sr at 4.38 Å |
| Y7 | 2 | 2 Al at 3.11 Å; 8 Y at 3.33–3.82 Å; 2 Sr at 3.70 Å |

The main run is in r²SCAN, on a 11×7×2 mesh of k-points. Its settings, its last cycles and its gradients are:

```
ENCUT = 600
LASPH = True
EDIFF = 4e-06
ISMEAR = 0
SIGMA = 0.1
METAGGA = R2SCAN
LEFG = True

       N       E                     dE             d eps       ncg     rms          rms(c)
DAV:  46    -0.353029023698E+03    0.68166E-05   -0.31373E-05 19448   0.180E-02    0.711E-02
DAV:  47    -0.353029017902E+03    0.57961E-05   -0.51847E-05 17032   0.164E-02    0.509E-02
DAV:  48    -0.353029017405E+03    0.49720E-06   -0.97149E-06 13552   0.852E-03
   1 F= -.35302902E+03 E0= -.35297751E+03  d E =-.103023E+00

Electric field gradients (V/A^2)
---------------------------------------------------------------------
 ion       V_xx      V_yy      V_zz      V_xy      V_xz      V_yz
---------------------------------------------------------------------
   1      -0.994     1.914    -0.920    -0.000    -0.614     0.000
   2      -0.994     1.914    -0.920    -0.000    -0.614     0.000
   3      -0.619     2.511    -1.892    -0.000    -2.273     0.000
   4      -0.619     2.511    -1.892    -0.000    -2.273    -0.000
   5       8.817     6.313   -15.131     0.000     1.946     0.000
   6      33.810    28.664   -62.474     0.000    -6.914     0.000
   7       8.817     6.313   -15.131     0.000     1.945    -0.000
   8     -19.385   -42.434    61.818    -0.000    50.686    -0.000
   9     -33.063    32.481     0.582     0.000    15.109     0.000
  10     -22.558   -41.815    64.373    -0.000    49.370     0.000
  11     -22.558   -41.815    64.373    -0.000    49.370     0.000
  12     -30.459    30.791    -0.331    -0.000    20.923    -0.000
  13     -19.385   -42.434    61.818    -0.000    50.686    -0.000
  14     -20.309   -41.101    61.410     0.000    41.014    -0.000
  15      -6.684    10.164    -3.480    -0.000     2.058     0.000
  16     -16.332   -37.770    54.102    -0.000    38.546     0.000
  17      -6.684    10.164    -3.480    -0.000     2.058    -0.000
  18     -16.332   -37.770    54.102    -0.000    38.546    -0.000
  19     -20.309   -41.101    61.410     0.000    41.014     0.000
  20     -30.459    30.791    -0.331    -0.000    20.923     0.000
```

For an error bar it is repeated in LAK, on a 11×7×2 mesh of k-points. Its settings, its last cycles and its gradients are:

```
ENCUT = 600
LASPH = True
EDIFF = 4e-06
ISMEAR = 0
SIGMA = 0.1
METAGGA = LAK
LEFG = True

       N       E                     dE             d eps       ncg     rms          rms(c)
DAV:  87     0.244080183215E+03   -0.19792E-04   -0.31588E-05 21672   0.173E-02    0.157E-01
DAV:  88     0.244080188626E+03    0.54108E-05   -0.79008E-06 14016   0.812E-03    0.164E-01
DAV:  89     0.244080187613E+03   -0.10132E-05   -0.32558E-06 10640   0.746E-03
   1 F= 0.24408019E+03 E0= 0.24412703E+03  d E =-.936899E-01

Electric field gradients (V/A^2)
---------------------------------------------------------------------
 ion       V_xx      V_yy      V_zz      V_xy      V_xz      V_yz
---------------------------------------------------------------------
   1      -1.250     3.414    -2.164    -0.000    -1.100    -0.000
   2      -1.250     3.414    -2.164    -0.000    -1.100     0.000
   3      -1.106     3.523    -2.417    -0.000    -2.870     0.000
   4      -1.106     3.523    -2.417    -0.000    -2.870    -0.000
   5      11.411     4.787   -16.199     0.000     0.073     0.000
   6      36.263    25.422   -61.684     0.001    -9.422     0.000
   7      11.411     4.787   -16.199     0.000     0.073     0.000
   8     -14.476   -52.133    66.610     0.000    52.021    -0.000
   9     -41.441    41.321     0.120     0.000    20.755     0.000
  10     -18.310   -50.328    68.639    -0.000    50.295     0.000
  11     -18.310   -50.328    68.639    -0.000    50.295     0.000
  12     -41.732    42.742    -1.010     0.000    27.914    -0.000
  13     -14.476   -52.133    66.610     0.000    52.021    -0.000
  14     -13.519   -46.781    60.300     0.000    39.754    -0.000
  15      -7.981    17.983   -10.003    -0.000     6.696     0.000
  16     -15.029   -42.488    57.517    -0.000    40.613     0.000
  17      -7.980    17.983   -10.003    -0.000     6.696    -0.000
  18     -15.029   -42.488    57.517    -0.000    40.613     0.000
  19     -13.519   -46.781    60.300     0.000    39.754     0.000
  20     -41.732    42.742    -1.010     0.000    27.914    -0.000
```

At Sr2, atom 6 of the table, the tensor's principal values are 28.66, 34.30 and -62.97 V/Å². As 1 V/Å² is 10²⁰ V/m², Vzz = -6.297×10²¹ V/m², and η = |2.866 − (3.430)|/6.297 = 0.09. Its coupling is C_Q = eQVzz/h = 0.02418 × (305) × (-6.297) = -46.438 MHz.

| Site | Atoms | Vzz (10²¹ V/m²) | η |
| --- | --- | --- | --- |
| Al1 | 2 | +0.191 ± 0.150 | 0.64 ± 0.06 |
| Al2 | 2 | -0.362 ± 0.109 | 0.39 ± 0.11 |
| Sr1 | 2 | -1.529 ± 0.091 | 0.17 ± 0.23 |
| Sr2 | 1 | -6.297 ± 0.039 | 0.09 ± 0.10 |
| Y1 | 2 | +8.616 ± 0.586 | 0.01 ± 0.12 |
| Y2 | 1 | -3.885 ± 1.118 | 0.67 ± 0.02 |
| Y3 | 2 | +8.668 ± 0.496 | 0.04 ± 0.06 |
| Y4 | 2 | -4.118 ± 1.475 | 0.50 ± 0.03 |
| Y5 | 2 | +7.844 ± 0.081 | 0.05 ± 0.16 |
| Y6 | 2 | +1.016 ± 0.782 | 0.51 ± 0.24 |
| Y7 | 2 | +7.110 ± 0.460 | 0.06 ± 0.06 |

| Site | Nucleus | C_Q (MHz) | Lines with no applied or hyperfine field (MHz) |
| --- | --- | --- | --- |
| Al1 | ²⁷Al | +0.678 ± 0.532 | 0.140, 0.190 |
| Al2 | ²⁷Al | -1.28 ± 0.39 | 0.22, 0.37 |
| Sr1 | ⁸⁷Sr | -11.27 ± 0.67 | 0.58, 0.91, 1.40, 1.87 |
| Sr2 | ⁸⁷Sr | -46.4 ± 0.3 | 2.1, 3.8, 5.8, 7.7 |

## Y2Al, a competing phase

Within 0.02 Å its space group is Pnma, and its cell of 12 atoms has these vectors in Å, which fix x, y and z: a₁ = (0.0000, -5.0913, 0.0000); a₂ = (-6.5892, 0.0000, 0.0000); a₃ = (0.0000, 0.0000, -9.4837). Each atom's number in VASP's tables for this cell (a supercell has its own), its site and its fractional coordinates are:

```
  1 Al1   0.25000 0.29047 0.60555
  2 Al1   0.75000 0.70953 0.39445
  3 Al1   0.25000 0.79047 0.89445
  4 Al1   0.75000 0.20953 0.10555
  5 Y1    0.25000 0.81375 0.57207
  6 Y1    0.75000 0.18625 0.42793
  7 Y1    0.25000 0.31375 0.92793
  8 Y1    0.75000 0.68625 0.07207
  9 Y2    0.25000 0.97066 0.20676
 10 Y2    0.75000 0.02933 0.79324
 11 Y2    0.25000 0.47067 0.29324
 12 Y2    0.75000 0.52934 0.70676
```

| Site | Atoms in the cell | Neighbours (within 1.2 times either atom's nearest, as they are or scaled by covalent radii, with no atom but hydrogen between; a cation among anions lists only those) |
| --- | --- | --- |
| Al1 | 4 | 10 Y at 3.06–3.55 Å |
| Y1 | 4 | 5 Al at 3.06–3.46 Å; 8 Y at 3.41–3.79 Å |
| Y2 | 4 | 3 Al at 3.14–3.19 Å; 8 Y at 3.40–3.62 Å; 2 Al at 3.55 Å |

The main run is in r²SCAN, on a 8×6×5 mesh of k-points. Its settings, its last cycles and its gradients are:

```
ENCUT = 600
LASPH = True
EDIFF = 2.4e-06
ISMEAR = 0
SIGMA = 0.1
METAGGA = R2SCAN
LEFG = True

       N       E                     dE             d eps       ncg     rms          rms(c)
DAV:   6    -0.193482358514E+03   -0.89108E-06   -0.55104E-05  9662   0.274E-02    0.337E-02
DAV:   7    -0.193482370000E+03   -0.11486E-04   -0.75435E-06  6752   0.126E-02    0.478E-02
DAV:   8    -0.193482368306E+03    0.16933E-05   -0.27151E-06  4816   0.602E-03
   1 F= -.19348237E+03 E0= -.19345997E+03  d E =-.448027E-01

Electric field gradients (V/A^2)
---------------------------------------------------------------------
 ion       V_xx      V_yy      V_zz      V_xy      V_xz      V_yz
---------------------------------------------------------------------
   1       8.946   -10.784     1.839    -0.000    -1.198    -0.000
   2       8.946   -10.784     1.839    -0.000    -1.198    -0.000
   3       8.946   -10.784     1.839     0.000     1.198     0.000
   4       8.946   -10.784     1.839     0.000     1.198     0.000
   5      19.414    -3.121   -16.293    -0.000   -10.408    -0.000
   6      19.414    -3.121   -16.293    -0.000   -10.408    -0.000
   7      19.414    -3.121   -16.293     0.000    10.408     0.000
   8      19.414    -3.121   -16.293     0.000    10.408     0.000
   9       2.264    -6.862     4.598    -0.000    26.082     0.000
  10       2.264    -6.862     4.598    -0.000    26.082     0.000
  11       2.264    -6.862     4.598    -0.000   -26.082     0.000
  12       2.264    -6.862     4.598     0.000   -26.082     0.000
```

For an error bar it is repeated in LAK, on a 8×6×5 mesh of k-points. Its settings, its last cycles and its gradients are:

```
ENCUT = 600
LASPH = True
EDIFF = 2.4e-06
ISMEAR = 0
SIGMA = 0.1
METAGGA = LAK
LEFG = True

       N       E                     dE             d eps       ncg     rms          rms(c)
DAV:  11     0.115523196969E+03    0.48315E-05   -0.29326E-07  4500   0.220E-03    0.287E-03
DAV:  12     0.115523194109E+03   -0.28602E-05   -0.13143E-07  4500   0.132E-03    0.632E-04
DAV:  13     0.115523194079E+03   -0.29993E-07   -0.68878E-08  4500   0.101E-03
   1 F= 0.11552319E+03 E0= 0.11554416E+03  d E =-.419417E-01

Electric field gradients (V/A^2)
---------------------------------------------------------------------
 ion       V_xx      V_yy      V_zz      V_xy      V_xz      V_yz
---------------------------------------------------------------------
   1       9.527   -11.742     2.215    -0.000    -1.272    -0.000
   2       9.527   -11.742     2.215    -0.000    -1.272    -0.000
   3       9.527   -11.742     2.215     0.000     1.272     0.000
   4       9.527   -11.742     2.215     0.000     1.272     0.000
   5      26.361    -4.377   -21.984    -0.000   -13.340    -0.000
   6      26.361    -4.377   -21.984    -0.000   -13.340    -0.000
   7      26.361    -4.377   -21.984     0.000    13.340     0.000
   8      26.361    -4.377   -21.984     0.000    13.340     0.000
   9      -4.146    -5.358     9.505    -0.000    28.544     0.000
  10      -4.146    -5.358     9.505    -0.000    28.544     0.000
  11      -4.146    -5.358     9.505     0.000   -28.544     0.000
  12      -4.146    -5.358     9.505     0.000   -28.544     0.000
```

At Al1, atom 1 of the table, the tensor's principal values are 1.64, 9.14 and -10.78 V/Å². As 1 V/Å² is 10²⁰ V/m², Vzz = -1.078×10²¹ V/m², and η = |0.164 − (0.914)|/1.078 = 0.70. Its coupling is C_Q = eQVzz/h = 0.02418 × (146.6) × (-1.078) = -3.823 MHz.

| Site | Atoms | Vzz (10²¹ V/m²) | η |
| --- | --- | --- | --- |
| Al1 | 4 | -1.078 ± 0.096 | 0.70 ± 0.04 |
| Y1 | 4 | +2.223 ± 0.757 | 0.72 ± 0.01 |
| Y2 | 4 | +2.954 ± 0.249 | 0.54 ± 0.13 |

| Site | Nucleus | C_Q (MHz) | Lines with no applied or hyperfine field (MHz) |
| --- | --- | --- | --- |
| Al1 | ²⁷Al | -3.82 ± 0.34 | 0.82, 1.06 |

## Y, a competing phase

Within 0.02 Å its space group is P63/mmc, and its cell of 2 atoms has these vectors in Å, which fix x, y and z: a₁ = (3.6736, 0.0000, 0.0000); a₂ = (-1.8368, 3.1814, 0.0000); a₃ = (0.0000, 0.0000, 5.6671). Each atom's number in VASP's tables for this cell (a supercell has its own), its site and its fractional coordinates are:

```
  1 Y1    0.33333 0.66667 0.25000
  2 Y1    0.66667 0.33333 0.75000
```

| Site | Atoms in the cell | Neighbours (within 1.2 times either atom's nearest, as they are or scaled by covalent radii, with no atom but hydrogen between; a cation among anions lists only those) |
| --- | --- | --- |
| Y1 | 2 | 12 Y at 3.54–3.67 Å |

The main run is in r²SCAN, on a 13×13×7 mesh of k-points. Its settings, its last cycles and its gradients are:

```
ENCUT = 600
LASPH = True
EDIFF = 4e-07
ISMEAR = 0
SIGMA = 0.1
METAGGA = R2SCAN
LEFG = True

       N       E                     dE             d eps       ncg     rms          rms(c)
DAV:   5    -0.405503108950E+02   -0.14570E-04   -0.17440E-04  4248   0.978E-02    0.151E-01
DAV:   6    -0.405503068896E+02    0.40055E-05   -0.88213E-06  4016   0.224E-02    0.200E-02
DAV:   7    -0.405503072550E+02   -0.36546E-06   -0.35670E-07  2612   0.465E-03
   1 F= -.40550307E+02 E0= -.40540197E+02  d E =-.202200E-01

Electric field gradients (V/A^2)
---------------------------------------------------------------------
 ion       V_xx      V_yy      V_zz      V_xy      V_xz      V_yz
---------------------------------------------------------------------
   1     -20.400   -20.400    40.800     0.000    -0.000    -0.000
   2     -20.400   -20.400    40.800     0.000     0.000     0.000
```

For an error bar it is repeated in LAK, on a 13×13×7 mesh of k-points. Its settings, its last cycles and its gradients are:

```
ENCUT = 600
LASPH = True
EDIFF = 4e-07
ISMEAR = 0
SIGMA = 0.1
METAGGA = LAK
LEFG = True

       N       E                     dE             d eps       ncg     rms          rms(c)
DAV:  12     0.328208144719E+02   -0.44861E-05   -0.34174E-08  1908   0.112E-03    0.291E-04
DAV:  13     0.328208135927E+02   -0.87920E-06   -0.11704E-08  1880   0.615E-04    0.208E-04
DAV:  14     0.328208136919E+02    0.99170E-07   -0.42041E-09  1840   0.290E-04
   1 F= 0.32820814E+02 E0= 0.32830446E+02  d E =-.192649E-01

Electric field gradients (V/A^2)
---------------------------------------------------------------------
 ion       V_xx      V_yy      V_zz      V_xy      V_xz      V_yz
---------------------------------------------------------------------
   1     -22.159   -22.159    44.318     0.000    -0.000    -0.000
   2     -22.159   -22.159    44.318     0.000     0.000     0.000
```

At Y1, atom 1 of the table, the tensor's principal values are -20.40, -20.40 and 40.80 V/Å². As 1 V/Å² is 10²⁰ V/m², Vzz = 4.080×10²¹ V/m², and η = |-2.040 − (-2.040)|/4.080 = 0.00.

| Site | Atoms | Vzz (10²¹ V/m²) | η |
| --- | --- | --- | --- |
| Y1 | 2 | +4.080 ± 0.352 | 0.00 ± <0.01 |

## Sr, a competing phase

Within 0.02 Å its space group is Fm-3m, and its cell of 1 atom has these vectors in Å, which fix x, y and z: a₁ = (0.0000, 3.0277, 3.0277); a₂ = (3.0277, 0.0000, 3.0277); a₃ = (3.0277, 3.0277, 0.0000). Each atom's number in VASP's tables for this cell (a supercell has its own), its site and its fractional coordinates are:

```
  1 Sr1   0.00000 0.00000 0.00000
```

| Site | Atoms in the cell | Neighbours (within 1.2 times either atom's nearest, as they are or scaled by covalent radii, with no atom but hydrogen between; a cation among anions lists only those) |
| --- | --- | --- |
| Sr1 | 1 | 12 Sr at 4.28 Å |

The main run is in r²SCAN, on a 12×12×12 mesh of k-points. Its settings, its last cycles and its gradients are:

```
ENCUT = 600
LASPH = True
EDIFF = 2e-07
ISMEAR = 0
SIGMA = 0.1
METAGGA = R2SCAN
LEFG = True

       N       E                     dE             d eps       ncg     rms          rms(c)
DAV:   7    -0.198100607002E+02   -0.87473E-07   -0.39916E-06  2656   0.137E-02    0.128E-02
DAV:   8    -0.198100611101E+02   -0.40995E-06   -0.18442E-07  2544   0.289E-03    0.985E-04
DAV:   9    -0.198100610591E+02    0.51061E-07   -0.20958E-08  1408   0.968E-04
   1 F= -.19810061E+02 E0= -.19805641E+02  d E =-.883992E-02

Electric field gradients (V/A^2)
---------------------------------------------------------------------
 ion       V_xx      V_yy      V_zz      V_xy      V_xz      V_yz
---------------------------------------------------------------------
   1       0.000     0.000    -0.000     0.000     0.000     0.000
```

For an error bar it is repeated in LAK, on a 12×12×12 mesh of k-points. Its settings, its last cycles and its gradients are:

```
ENCUT = 600
LASPH = True
EDIFF = 2e-07
ISMEAR = 0
SIGMA = 0.1
METAGGA = LAK
LEFG = True

       N       E                     dE             d eps       ncg     rms          rms(c)
DAV:  18     0.150966722478E+02   -0.12990E-05   -0.23440E-07  2616   0.470E-03    0.181E-02
DAV:  19     0.150966717080E+02   -0.53985E-06   -0.13201E-07  2136   0.367E-03    0.302E-03
DAV:  20     0.150966715982E+02   -0.10982E-06   -0.12458E-08  1288   0.119E-03
   1 F= 0.15096672E+02 E0= 0.15100923E+02  d E =-.850295E-02

Electric field gradients (V/A^2)
---------------------------------------------------------------------
 ion       V_xx      V_yy      V_zz      V_xy      V_xz      V_yz
---------------------------------------------------------------------
   1      -0.000    -0.000     0.000     0.000     0.000     0.000
```

Every gradient is under 0.005×10²¹ V/m², which is the numerical noise.

| Site | Atoms | Vzz (10²¹ V/m²) | η |
| --- | --- | --- | --- |
| Sr1 | 1 | +0.000 ± <0.001 | none |

## Pictures

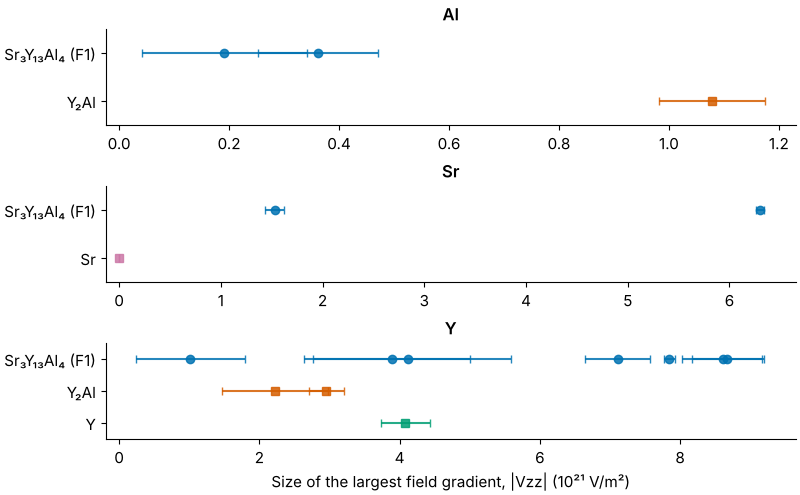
The size of the largest principal field gradient, |Vzz|, at each site of Sr3Y13Al4 (F1), as circles, and of its competing phases, as squares, in VASP's r²SCAN. A bar is the change to LAK. Each element has its own scale.

## Wall times

Each is the whole time from the start to the converged result. Like runs can differ several times over from one machine to another.

```
VASP, r²SCAN, field gradients, Sr3Y13Al4 (F1-1), 20 atoms, 600 eV, 11×7×2 k-points: 97.8 min on 16 virtual CPU cores (AMD EPYC)
VASP, LAK, field gradients, Sr3Y13Al4 (F1-1), 20 atoms, 600 eV, 11×7×2 k-points: 106.5 min on 16 virtual CPU cores (AMD EPYC)
VASP, r²SCAN, field gradients, Y2Al, 12 atoms, 600 eV, 8×6×5 k-points: 3.3 min on 16 virtual CPU cores (AMD EPYC)
VASP, LAK, field gradients, Y2Al, 12 atoms, 600 eV, 8×6×5 k-points: 3.4 min on 16 virtual CPU cores (AMD EPYC)
VASP, r²SCAN, field gradients, Y, 2 atoms, 600 eV, 13×13×7 k-points: 0.20 min on 16 virtual CPU cores (AMD EPYC)
VASP, LAK, field gradients, Y, 2 atoms, 600 eV, 13×13×7 k-points: 0.88 min on 16 virtual CPU cores (AMD EPYC)
VASP, r²SCAN, field gradients, Sr, 1 atoms, 600 eV, 12×12×12 k-points: 0.17 min on 16 virtual CPU cores (AMD EPYC)
VASP, LAK, field gradients, Sr, 1 atoms, 600 eV, 12×12×12 k-points: 0.68 min on 16 virtual CPU cores (AMD EPYC)
```

## Warnings and later runs

These are from the report's output for this calculation, and apply here too.

Warning: VASP freezes the atoms' inner shells, so their response is missing from its field gradients, and from their ±. In tests with a second program, our DFT code, freezing them usually left the gradients too small at Al, often by more than such a ±. Any quadrupole coupling, splitting or resonance there would share that error.

Further known sources of error: the PAW files or their frozen cores.
